# The orderings of KY6AgAuBr21 on framework F3

The nominal charges in KY6AgAuBr21 are K +1, Y +3, Ag +1, Au +1 and Br -1. This lists ways in which its elements can be arranged on one framework, each relaxed, atoms and cell together. These energies come from a learned interatomic potential, not from DFT, and are for static structures at zero pressure.

Framework F3 was taken from state S15. In its cell of 60 atoms, K, Ag and Au share sites, which gives 90 arrangements. With the shared sites taken as alike it has space group P1, and 1 symmetry operations map the cell on itself. Symmetry leaves 90 distinct ones, and all were relaxed. In 76 the atoms left the framework as they relaxed.

The mean cell, in Å and degrees: a 11.038, b 12.040, c 15.883, α 82.4, β 84.4, γ 76.4
Its other atoms, in fractional coordinates:
Y 0.213 0.356 0.137
Y 0.758 0.319 0.519
Y 0.371 0.260 0.904
Y 0.636 0.398 0.761
Y 0.221 0.696 0.467
Y 0.781 0.642 0.849
Y 0.362 0.602 0.225
Y 0.641 0.731 0.088
Y 0.219 0.018 0.803
Y 0.783 0.972 0.180
Y 0.371 0.929 0.561
Y 0.643 0.065 0.419
Br 0.781 0.867 0.783
Br 0.985 0.102 0.865
Br 0.023 0.542 0.788
Br 0.216 0.791 0.852
Br 0.753 0.084 0.564
Br 0.863 0.308 0.675
Br 0.311 0.385 0.286
Br 0.453 0.271 0.059
Br 0.648 0.295 0.372
Br 0.529 0.379 0.614
Br 0.247 0.581 0.083
Br 0.133 0.354 0.974
Br 0.397 0.478 0.836
Br 0.609 0.179 0.832
Br 0.799 0.197 0.137
Br 0.971 0.440 0.188
Br 0.007 0.881 0.106
Br 0.195 0.135 0.191
Br 0.756 0.415 0.903
Br 0.874 0.654 0.003
Br 0.331 0.709 0.614
Br 0.450 0.608 0.383
Br 0.658 0.622 0.708
Br 0.547 0.719 0.935
Br 0.250 0.921 0.418
Br 0.133 0.713 0.304
Br 0.399 0.816 0.157
Br 0.602 0.515 0.157
Br 0.761 0.539 0.478
Br 0.976 0.787 0.524
Br 0.994 0.245 0.436
Br 0.180 0.477 0.515
Br 0.750 0.746 0.236
Br 0.876 0.975 0.340
Br 0.336 0.035 0.948
Br 0.455 0.944 0.717
Br 0.657 0.958 0.039
Br 0.547 0.051 0.268
Br 0.256 0.245 0.756
Br 0.132 0.034 0.637
Br 0.401 0.146 0.492
Br 0.609 0.849 0.491
The shared sites:
1 0.990 0.847 0.832
2 0.050 0.113 0.042
3 0.944 0.213 0.270
4 0.996 0.513 0.362
5 0.143 0.270 0.585
6 0.006 0.673 0.661

Each line gives the elements on the shared sites in that order, the space group before relaxing if it isn't P1, the number of arrangements that symmetry makes the same as this one, the relaxed volume in Å³/atom, and the energy in meV per atom above the lowest state of KY6AgAuBr21 that the search found. 

Ag Au Ag K Au K, ×1, 33.39, +20.6, left the framework
Ag K K Au Ag Au, ×1, 33.75, +8.9
K Au K Ag Au Ag, ×1, 33.78, +17.0, left the framework
K Au Ag K Ag Au, ×1, 33.71, +13.4, left the framework
Au Ag K K Au Ag, ×1, 33.62, +12.2
Ag Ag K K Au Au, ×1, 33.77, +15.8, left the framework
K Au Ag Ag K Au, ×1, 34.40, +10.9, left the framework
Au Au K Ag Ag K, ×1, 33.26, +2.4, left the framework
Au K K Au Ag Ag, ×1, 33.87, +9.4, left the framework
Ag K Au K Au Ag, ×1, 33.59, +17.1, left the framework
Au Ag Ag K K Au, ×1, 33.62, +1.4
Ag Ag K Au K Au, ×1, 33.75, +5.7, left the framework
Ag Au Au Ag K K, ×1, 33.63, +7.7, left the framework
Au K Ag Ag K Au, ×1, 34.08, +3.6
Ag K Au Au K Ag, ×1, 34.33, +13.6, left the framework
K Au K Au Ag Ag, ×1, 33.76, +11.3, left the framework
Ag K K Ag Au Au, ×1, 33.81, +14.7, left the framework
Au K K Ag Au Ag, ×1, 33.72, +13.5
Ag Au Ag Au K K, ×1, 33.98, +9.8, left the framework
Au K Ag K Ag Au, ×1, 33.47, +6.5
Ag Au Au K Ag K, ×1, 33.67, +7.9, left the framework
Au Ag K Au K Ag, ×1, 34.03, +7.7, left the framework
K Ag Au Ag K Au, ×1, 34.24, +9.9, left the framework
Ag K Au Au Ag K, ×1, 33.52, +5.6, left the framework
K Ag K Au Au Ag, ×1, 33.66, +12.2, left the framework
K Ag Ag Au K Au, ×1, 33.95, +6.3, left the framework
Au Ag K Au Ag K, ×1, 33.26, +7.5, left the framework
Ag Au Au K K Ag, ×1, 34.00, +11.1, left the framework
Ag Ag Au K Au K, ×1, 33.65, +23.6, left the framework
K Ag Au K Ag Au, ×1, 33.71, +8.4, left the framework
K K Ag Ag Au Au, ×1, 33.75, +14.3, left the framework
Au Au K K Ag Ag, ×1, 33.34, +7.2, left the framework
K Ag Ag K Au Au, ×1, 33.88, +15.2, left the framework
K K Au Ag Ag Au, ×1, 33.80, +13.5, left the framework
Ag Ag Au Au K K, ×1, 33.66, +6.6, left the framework
Ag Au K Ag K Au, ×1, 33.76, +4.9, left the framework
Ag K Au Ag Au K, ×1, 34.08, +24.1, left the framework
K K Ag Au Ag Au, ×1, 33.59, +7.9, left the framework
Au Au K Ag K Ag, ×1, 34.17, +13.2
Au Ag K Ag Au K, ×1, 33.63, +13.1, left the framework
Ag K Ag Au Au K, ×1, 33.54, +18.9, left the framework
Ag Au K K Ag Au, ×1, 33.38, +8.9, left the framework
Au K K Ag Ag Au, ×1, 33.55, +5.5
K Au Au K Ag Ag, ×1, 33.67, +6.8, left the framework
Au K Ag K Au Ag, ×1, 33.91, +18.5
Ag Ag Au K K Au, ×1, 33.90, +9.9, left the framework
K Ag Ag Au Au K, ×1, 33.77, +16.0, left the framework
K Au Ag Au K Ag, ×1, 34.48, +14.4, left the framework
Ag Au K Au Ag K, ×1, 33.25, +7.6, left the framework
Au Ag Au K K Ag, ×1, 34.12, +12.1
Ag K Ag K Au Au, ×1, 33.85, +16.8
K Ag Au Ag Au K, ×1, 33.83, +18.1, left the framework
K Au Au Ag K Ag, ×1, 33.91, +10.3, left the framework
Au Ag K Ag K Au, ×1, 33.86, +2.6
Ag K Ag Au K Au, ×1, 33.99, +5.2, left the framework
Au K Au Ag K Ag, ×1, 34.25, +13.2
Ag K Au K Ag Au, ×1, 33.61, +9.2, left the framework
Au Au Ag K Ag K, ×1, 33.61, +4.2, left the framework
Au K Au K Ag Ag, ×1, 33.81, +12.2, left the framework
Ag K K Au Au Ag, ×1, 33.26, +3.8, left the framework
K Ag Au Au Ag K, ×1, 33.88, +12.1, left the framework
K Au K Ag Ag Au, ×1, 33.93, +12.5, left the framework
Au Au Ag Ag K K, ×1, 33.74, +3.1, left the framework
Ag K Au Ag K Au, ×1, 34.07, +10.8, left the framework
Au K Ag Au K Ag, ×1, 34.29, +7.5, left the framework
Ag Au K Ag Au K, ×1, 33.36, +21.0, left the framework
K Au Ag K Au Ag, ×1, 33.68, +17.1, left the framework
Au Ag K K Ag Au, ×1, 33.48, +0.1, left the framework
Au Au Ag K K Ag, ×1, 34.08, +11.7
Au Ag Ag K Au K, ×1, 33.39, +17.8, left the framework
Au K Au Ag Ag K, ×1, 33.81, +17.9, left the framework
K K Ag Au Au Ag, ×1, 34.07, +17.8, left the framework
K Au Ag Ag Au K, ×1, 33.73, +21.5, left the framework
Ag Au K K Au Ag, ×1, 33.40, +18.5, left the framework
Au K Ag Au Ag K, ×1, 33.53, +9.4, left the framework
K K Au Ag Au Ag, ×1, 33.60, +14.8, left the framework
K Ag K Ag Au Au, ×1, 34.09, +14.9, left the framework
K Ag Au Au K Ag, ×1, 34.38, +12.6, left the framework
Ag Au Ag K K Au, ×1, 33.97, +8.2, left the framework
K Au Ag Au Ag K, ×1, 33.51, +7.6, left the framework
Au Ag Au Ag K K, ×1, 33.66, +9.7, left the framework
K Ag Au K Au Ag, ×1, 33.70, +16.9, left the framework
K Ag K Au Ag Au, ×1, 33.78, +8.1, left the framework
K Au Au Ag Ag K, ×1, 33.62, +7.8, left the framework
Au Ag Ag Au K K, ×1, 33.77, +11.3, left the framework
Au Ag Au K Ag K, ×1, 33.47, +14.9, left the framework
Ag Au K Au K Ag, ×1, 33.92, +10.6, left the framework
Ag Ag K Au Au K, ×1, 33.50, +5.6, left the framework
K K Au Au Ag Ag, ×1, 33.47, +5.0, left the framework
Au K Ag Ag Au K, ×1, 33.97, +22.9, left the framework

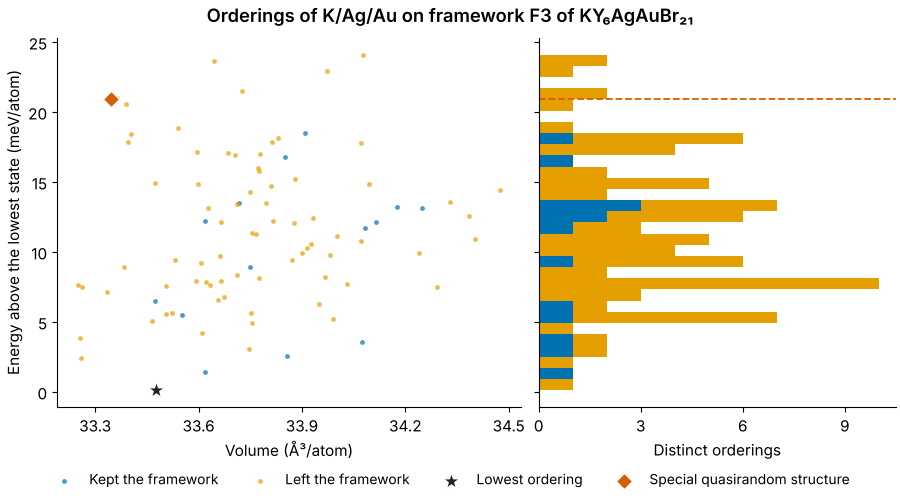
The 90 distinct orderings of K/Ag/Au in the 60-atom cell of framework F3 lie from +0.1 to +24.1 meV/atom once relaxed. The special quasirandom structure lies at +20.9. The mean over all arrangements is +11.3. In 76 the atoms left the framework.
